# Isotope shifts of the vibrations: Mn2Si3S9O, polymorph S473

The nominal charges in Mn2Si3S9O are Mn +4, Si +4, S -2 and O -2.

The modes are from r²SCAN+rVV10 with a Hubbard U of 5.66 eV on Mn, in our DFT code. The log of the vibrations tells of the spins and the U.

Changing an isotope changes the masses and leaves the force constants alone, so the shifts show which atoms each line belongs to. The dynamical matrix was built again from the force constants that were calculated for the vibrations at Γ, with each of the elements below in turn given another mass, and modes were paired by the overlap of their eigenvectors. A star marks a pair whose squared overlap is under 0.7, where the new mass mixes neighbouring modes and the shift means little. The masses are physical constants.

| Element | Usual mass (amu) | Substituted mass (amu) |
| --- | --- | --- |
| O | 15.999 | 17.999 |
| Si | 28.085 | 29.974 |
| S | 32.060 | 33.968 |

| cm⁻¹ | Symmetry | O's share (%), and shift with ¹⁸O (cm⁻¹) | Si's share (%), and shift with ³⁰Si (cm⁻¹) | S's share (%), and shift with ³⁴S (cm⁻¹) |
| --- | --- | --- | --- | --- |
| 38.6 | A′ | 6, -0.16 | 15, -0.20 | 53, -0.59 |
| 50.8 | A′ | 3, -0.09 | 20, -0.35 | 65, -0.95 |
| 52.7 | A″ | 4, -0.12 | 17, -0.30 | 51, -0.79 |
| 57.7 | A″ | 4, -0.15 | 15, -0.29 | 66, -1.11 |
| 74.9 | A′ | 5, -0.22 | 12, -0.29 | 62, -1.34 |
| 88.4 | A″ | 6, -0.31 | 13, -0.39 | 67, -1.71 |
| 89.6 | A′ | 1, -0.04 | 12, -0.35 | 74, -1.92 |
| 92.8 | A′ | 1, -0.03 | 3, -0.10 | 60, -1.59 |
| 103.2 | A″ | 2, -0.10 | 4, -0.13 | 78, -2.31 |
| 116.7 | A′ | 1, -0.09 | 6, -0.22 | 49, -1.65 |
| 126.6 | A′ | 1, -0.05 | 8, -0.34 | 73, -2.64 |
| 131.3 | A″ | 0, -0.02 | 33, -1.44 | 56, -2.15 |
| 140.1 | A″ | 0, -0.03 | 20, -0.93 | 65, -2.63 |
| 140.4 | A′ | 2, -0.15 | 15, -0.69 | 62, -2.53 |
| 184.5 | A″ | 0, -0.01 | 2, -0.15 | 95, -5.00 |
| 185.0 | A′ | 4, -0.44 | 9, -0.54 | 81, -4.31 |
| 194.2 | A′ | 1, -0.11 | 2, -0.13 | 78, -4.34 |
| 201.1 | A″ | 9, -1.24 | 4, -0.24 | 87, -5.02 |
| 217.6 | A′ | 0, -0.03 | 10, -0.72 | 81, -5.11 |
| 224.8 | A′ | 0, 0.00 | 4, -0.32 | 80, -5.09 |
| 226.0 | A′ | 10, -1.51 | 12, -0.91 | 67, -4.35 |
| 235.1 | A″ | 0, -0.09 | 1, -0.09 | 70, -4.62 |
| 246.5 | A′ | 4, -0.55 | 21, -1.66 | 68, -4.73 |
| 248.1 | A″ | 69, -9.51 | 7, -0.62 | 19, -1.32 |
| 268.3 | A′ | 4, -0.75 | 6, -0.53 | 64, -4.91 |
| 283.8 | A′ | 2, -0.40 | 3, -0.24 | 70, -5.55 |
| 287.4 | A″ | 3, -0.37 | 1, -0.06 | 53, -4.32 |
| 297.3 | A′ | 10, -2.04 | 3, -0.30 | 62, -5.16 |
| 326.8 | A′ | 35, -6.21 | 10, -1.12 | 40, -3.75 |
| 367.1 | A′ | 3, -0.64 | 3, -0.40 | 92, -9.65 |
| 392.2 | A′ | 7, -1.32 | 5, -0.59 | 88, -9.82 |
| 411.4 | A″ | 0, 0.00 | 56, -7.26 | 44, -5.14 |
| 431.7 | A′ | 5, -1.21 | 18, -2.48 | 77, -9.39 |
| 437.8 | A″ | 0, 0.00 | 56, -7.70 | 44, -5.48 |
| 453.3 | A″ | 0, -0.01 | 54, -7.81 | 46, -5.83 |
| 545.9 | A′ | 1, -0.45 | 59, -10.28 | 39, -6.07 |
| 572.2 | A′ | 0, -0.05 | 54, -11.25 | 45, -11.18* |
| 579.8 | A′ | 0, -0.05 | 18, 0.02* | 82, -10.15* |
| 586.4 | A′ | 0, -0.13 | 62, -13.53 | 37, -5.65 |
| 606.6 | A′ | 4, -1.25 | 68, -13.11 | 28, -4.84 |
| 687.4 | A′ | 5, -1.98 | 87, -19.10 | 7, -1.41 |
| 1109.8 | A′ | 79, -49.44 | 21, -7.38 | 0, -0.09 |

For a small change of mass, or a mode that the element dominates, and unless the mode mixes with a near one of its own symmetry, a shift is close to ω[√(1 − s(1 − m/m′)) − 1], where m and m′ are the two masses and s is the element's share of the kinetic energy. That is exact for a diatomic molecule, and for any mode to first order in the change of mass. For the mode at 1110 cm⁻¹ (A′) with ¹⁸O that is 1109.8 × [√(1 − 0.786 × 0.1111) − 1] = -49.55 cm⁻¹, against -49.44 from the whole matrix. The shifts are harmonic, and leave out the change of volume and the disorder of a mixture of isotopes.

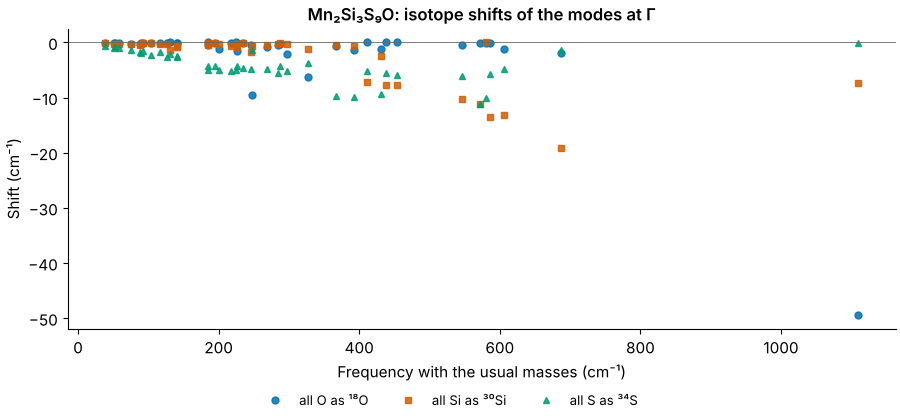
How far each real mode at Γ of polymorph S473 of Mn2Si3S9O moves when all atoms of one element are given another isotope's mass.
